# The orderings of Ba12Mg7Be2As6Cl24 on framework F1

The nominal charges in Ba12Mg7Be2As6Cl24 are Ba +2, Mg +2, Be +2, As -3 and Cl -1. This lists ways in which its elements can be arranged on one framework, each relaxed, atoms and cell together. These energies come from a learned interatomic potential, not from DFT, and are for static structures at zero pressure.

Framework F1 was taken from state S1. In its cell of 51 atoms, Be and Mg share sites, which gives 36 arrangements. With the shared sites taken as alike it has space group P1, and 1 symmetry operations map the cell on itself. Symmetry leaves 36 distinct ones, and all were relaxed. In 2 the atoms left the framework as they relaxed.

The mean cell, in Å and degrees: a 7.124, b 11.748, c 17.247, α 90.3, β 88.1, γ 89.1
Its other atoms, in fractional coordinates:
Ba 0.633 0.133 0.920
Ba 0.607 0.933 0.184
Ba 0.641 0.730 0.771
Ba 0.058 0.085 0.373
Ba 0.624 0.542 0.047
Ba 0.119 0.239 0.108
Ba 0.610 0.342 0.299
Ba 0.160 0.032 0.731
Ba 0.127 0.830 0.983
Ba 0.139 0.439 0.846
Ba 0.115 0.629 0.259
Ba 0.699 0.315 0.659
As 0.088 0.941 0.540
As 0.151 0.605 0.479
As 0.635 0.433 0.490
As 0.572 0.100 0.442
As 0.600 0.779 0.537
As 0.151 0.276 0.568
Cl 0.861 0.842 0.335
Cl 0.893 0.526 0.716
Cl 0.362 0.736 0.121
Cl 0.875 0.340 0.979
Cl 0.881 0.639 0.914
Cl 0.351 0.146 0.242
Cl 0.406 0.509 0.698
Cl 0.324 0.864 0.319
Cl 0.873 0.444 0.175
Cl 0.597 0.043 0.663
Cl 0.382 0.340 0.980
Cl 0.401 0.933 0.857
Cl 0.882 0.925 0.845
Cl 0.356 0.438 0.174
Cl 0.220 0.769 0.711
Cl 0.841 0.140 0.231
Cl 0.075 0.355 0.352
Cl 0.371 0.032 0.050
Cl 0.876 0.031 0.047
Cl 0.388 0.634 0.908
Cl 0.913 0.224 0.794
Cl 0.871 0.738 0.123
Cl 0.400 0.236 0.788
Cl 0.573 0.609 0.310
The shared sites:
1 0.256 0.756 0.579
2 0.319 0.092 0.545
3 0.920 0.770 0.471
4 0.440 0.901 0.439
5 0.734 0.979 0.545
6 0.980 0.419 0.480
7 0.426 0.281 0.481
8 0.505 0.617 0.444
9 0.308 0.473 0.576

Each line gives the elements on the shared sites in that order, the space group before relaxing if it isn't P1, the number of arrangements that symmetry makes the same as this one, the relaxed volume in Å³/atom, and the energy in meV per atom above the lowest state of Ba12Mg7Be2As6Cl24 that the search found. 

Mg Mg Mg Mg Be Mg Be Mg Mg, ×1, 28.23, +19.0
Mg Mg Mg Mg Be Mg Mg Be Mg, ×1, 28.23, +38.6
Be Mg Mg Mg Be Mg Mg Mg Mg, ×1, 28.16, +45.0
Be Mg Mg Mg Mg Mg Be Mg Mg, ×1, 28.28, +21.8
Mg Mg Mg Mg Mg Mg Be Be Mg, ×1, 28.30, +20.7
Mg Mg Be Mg Mg Be Mg Mg Mg, ×1, 28.74, +32.3, left the framework
Mg Be Mg Be Mg Mg Mg Mg Mg, ×1, 28.35, +23.2
Be Mg Mg Mg Mg Mg Mg Be Mg, ×1, 28.18, +36.8
Mg Mg Mg Be Mg Be Mg Mg Mg, ×1, 28.68, +41.7
Mg Be Mg Mg Mg Be Mg Mg Mg, ×1, 28.16, +29.9
Mg Mg Mg Mg Mg Mg Be Mg Be, ×1, 28.21, +21.2
Be Mg Mg Mg Mg Mg Mg Mg Be, ×1, 28.23, +44.9
Mg Be Be Mg Mg Mg Mg Mg Mg, ×1, 28.30, +32.4
Mg Mg Be Be Mg Mg Mg Mg Mg, ×1, 29.05, +32.7
Mg Mg Mg Mg Mg Mg Mg Be Be, ×1, 28.12, +39.2
Mg Mg Mg Mg Be Mg Mg Mg Be, ×1, 28.18, +43.5
Be Mg Be Mg Mg Mg Mg Mg Mg, ×1, 28.66, +35.4
Mg Mg Mg Mg Mg Be Be Mg Mg, ×1, 28.25, +24.7
Mg Be Mg Mg Mg Mg Mg Mg Be, ×1, 28.20, +29.6
Mg Mg Mg Be Mg Mg Mg Mg Be, ×1, 28.38, +37.7
Mg Mg Be Mg Mg Mg Mg Be Mg, ×1, 28.66, +28.8
Mg Mg Mg Mg Mg Be Mg Be Mg, ×1, 28.33, +44.6
Mg Mg Be Mg Mg Mg Be Mg Mg, ×1, 28.71, +14.5
Be Mg Mg Mg Mg Be Mg Mg Mg, ×1, 28.13, +38.0, left the framework
Mg Mg Be Mg Be Mg Mg Mg Mg, ×1, 28.54, +30.6
Mg Mg Mg Mg Be Be Mg Mg Mg, ×1, 28.30, +44.0
Mg Be Mg Mg Be Mg Mg Mg Mg, ×1, 28.06, +26.9
Mg Mg Mg Be Be Mg Mg Mg Mg, ×1, 28.47, +33.6
Mg Mg Be Mg Mg Mg Mg Mg Be, ×1, 28.42, +41.3
Mg Mg Mg Be Mg Mg Mg Be Mg, ×1, 28.73, +32.9
Mg Be Mg Mg Mg Mg Mg Be Mg, ×1, 28.23, +23.5
Be Be Mg Mg Mg Mg Mg Mg Mg, ×1, 28.20, +27.5
Be Mg Mg Be Mg Mg Mg Mg Mg, ×1, 28.60, +36.1
Mg Mg Mg Be Mg Mg Be Mg Mg, ×1, 28.70, +18.3
Mg Be Mg Mg Mg Mg Be Mg Mg, ×1, 28.15, 0.0
Mg Mg Mg Mg Mg Be Mg Mg Be, ×1, 28.29, +37.9

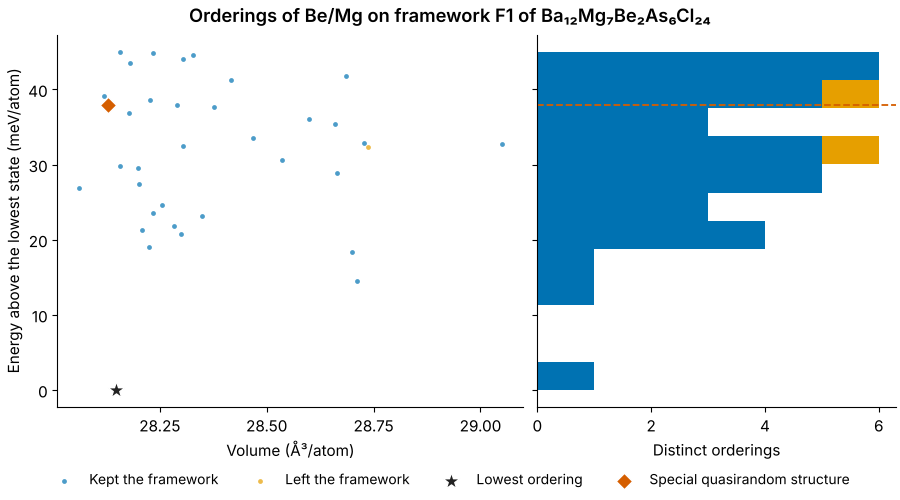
The 36 distinct orderings of Be/Mg in the 51-atom cell of framework F1 lie from 0.0 to +45.0 meV/atom once relaxed. The special quasirandom structure lies at +38.0. The mean over all arrangements is +31.3. In 2 the atoms left the framework.
